# Isotope shifts of the vibrations: Zr2Si3Se9O, polymorph S1

The nominal charges in Zr2Si3Se9O are Zr +4, Si +4, Se -2 and O -2.

The modes are from r²SCAN+rVV10, in our DFT code.

Changing an isotope changes the masses and leaves the force constants alone, so the shifts show which atoms each line belongs to. The dynamical matrix was built again from the force constants that were calculated for the vibrations at Γ, with each of the elements below in turn given another mass, and modes were paired by the overlap of their eigenvectors. A star marks a pair whose squared overlap is under 0.7, where the new mass mixes neighbouring modes and the shift means little. The masses are physical constants.

| Element | Usual mass (amu) | Substituted mass (amu) |
| --- | --- | --- |
| O | 15.999 | 17.999 |
| Si | 28.085 | 29.974 |
| Se | 78.971 | 81.917 |

| cm⁻¹ | Symmetry | O's share (%), and shift with ¹⁸O (cm⁻¹) | Si's share (%), and shift with ³⁰Si (cm⁻¹) | Se's share (%), and shift with ⁸²Se (cm⁻¹) |
| --- | --- | --- | --- | --- |
| 12.8 | A′ | 2, -0.02 | 11, -0.05 | 79, -0.18 |
| 19.9 | A′ | 2, -0.02 | 9, -0.06 | 74, -0.27 |
| 20.1 | A″ | 1, -0.01 | 7, -0.05 | 71, -0.26 |
| 21.1 | A″ | 1, -0.02 | 7, -0.05 | 71, -0.27 |
| 24.5 | A′ | 2, -0.03 | 10, -0.08 | 76, -0.34 |
| 26.5 | A′ | 2, -0.03 | 8, -0.07 | 71, -0.34 |
| 29.7 | A′ | 1, -0.03 | 10, -0.10 | 76, -0.41 |
| 34.1 | A′ | 2, -0.04 | 8, -0.10 | 72, -0.45 |
| 37.5 | A′ | 0, -0.01 | 7, -0.09 | 84, -0.58 |
| 38.0 | A′ | 1, -0.03 | 6, -0.08 | 78, -0.54 |
| 38.4 | A″ | 4, -0.10 | 14, -0.19 | 70, -0.49 |
| 39.5 | A′ | 1, -0.03 | 7, -0.10 | 81, -0.58 |
| 40.8 | A″ | 4, -0.10 | 14, -0.20 | 70, -0.52 |
| 42.4 | A″ | 3, -0.09 | 14, -0.19 | 70, -0.54 |
| 44.2 | A′ | 1, -0.03 | 8, -0.12 | 86, -0.69 |
| 59.6 | A′ | 0, -0.01 | 4, -0.09 | 79, -0.86 |
| 61.7 | A′ | 0, -0.01 | 3, -0.06 | 78, -0.87 |
| 64.7 | A′ | 0, -0.01 | 3, -0.06 | 78, -0.92 |
| 66.2 | A″ | 5, -0.20 | 8, -0.18 | 74, -0.90 |
| 66.6 | A″ | 5, -0.20 | 9, -0.20 | 74, -0.90 |
| 66.8 | A′ | 0, -0.02 | 6, -0.14 | 79, -0.96 |
| 67.4 | A″ | 5, -0.19 | 9, -0.20 | 75, -0.93 |
| 67.5 | A′ | 0, -0.02 | 6, -0.13 | 75, -0.93 |
| 69.4 | A″ | 0, -0.02 | 7, -0.16 | 85, -1.08 |
| 70.4 | A″ | 1, -0.05 | 8, -0.19 | 80, -1.02 |
| 71.5 | A′ | 1, -0.03 | 7, -0.16 | 77, -1.00 |
| 71.9 | A″ | 0, -0.02 | 9, -0.23 | 81, -1.06 |
| 77.1 | A″ | 1, -0.02 | 3, -0.07 | 88, -1.24 |
| 77.8 | A″ | 1, -0.05 | 4, -0.11 | 86, -1.22 |
| 79.6 | A″ | 0, -0.01 | 2, -0.07 | 89, -1.30 |
| 90.9 | A″ | 0, -0.02 | 10, -0.29 | 75, -1.25 |
| 91.2 | A′ | 5, -0.29 | 4, -0.12 | 87, -1.45 |
| 92.4 | A″ | 0, -0.01 | 10, -0.32 | 73, -1.23 |
| 92.8 | A′ | 7, -0.43 | 6, -0.18 | 85, -1.44 |
| 94.7 | A′ | 4, -0.24 | 4, -0.13 | 88, -1.51 |
| 94.9 | A″ | 0, -0.01 | 10, -0.32 | 74, -1.28 |
| 97.4 | A′ | 2, -0.10 | 10, -0.32 | 79, -1.41 |
| 99.6 | A′ | 3, -0.20 | 9, -0.29 | 75, -1.37 |
| 100.8 | A′ | 4, -0.22 | 9, -0.31 | 74, -1.37 |
| 105.0 | A″ | 0, 0.00 | 11, -0.40 | 74, -1.42 |
| 105.0 | A″ | 0, 0.00 | 11, -0.39 | 74, -1.42 |
| 105.8 | A″ | 0, -0.01 | 11, -0.40 | 75, -1.45 |
| 106.5 | A′ | 3, -0.17 | 4, -0.14 | 69, -1.35 |
| 107.2 | A′ | 2, -0.14 | 5, -0.19 | 71, -1.40 |
| 110.7 | A′ | 2, -0.16 | 6, -0.22 | 73, -1.48 |
| 113.3 | A′ | 0, -0.02 | 7, -0.28 | 84, -1.73 |
| 114.9 | A′ | 0, -0.02 | 8, -0.30 | 81, -1.70 |
| 115.5 | A′ | 0, -0.01 | 8, -0.32 | 83, -1.75 |
| 123.2 | A′ | 0, -0.03 | 9, -0.38 | 78, -1.75 |
| 125.0 | A″ | 1, -0.08 | 1, -0.03 | 97, -2.21 |
| 125.2 | A′ | 1, -0.07 | 9, -0.36 | 78, -1.78 |
| 125.3 | A″ | 1, -0.09 | 1, -0.05 | 97, -2.22 |
| 126.0 | A′ | 1, -0.05 | 9, -0.38 | 79, -1.81 |
| 126.3 | A″ | 1, -0.10 | 1, -0.03 | 97, -2.22 |
| 133.8 | A′ | 1, -0.07 | 7, -0.30 | 85, -2.07 |
| 135.3 | A′ | 1, -0.08 | 7, -0.31 | 84, -2.07 |
| 136.3 | A″ | 0, -0.03 | 1, -0.03 | 99, -2.44 |
| 136.3 | A′ | 1, -0.08 | 7, -0.32 | 85, -2.11 |
| 136.5 | A″ | 0, -0.04 | 1, -0.02 | 98, -2.44 |
| 139.3 | A″ | 0, -0.02 | 1, -0.03 | 94, -2.38 |
| 150.1 | A′ | 2, -0.16 | 9, -0.47 | 80, -2.19 |
| 150.6 | A′ | 2, -0.17 | 9, -0.47 | 80, -2.20 |
| 151.9 | A′ | 2, -0.16 | 9, -0.47 | 81, -2.25 |
| 156.0 | A″ | 1, -0.10 | 0, -0.01 | 48, -1.35 |
| 157.4 | A′ | 1, -0.09 | 1, -0.08 | 97, -2.77 |
| 158.5 | A″ | 1, -0.07 | 0, -0.01 | 47, -1.35 |
| 158.6 | A′ | 1, -0.06 | 1, -0.08 | 96, -2.78 |
| 162.9 | A″ | 1, -0.11 | 0, -0.01 | 50, -1.45 |
| 163.8 | A′ | 1, -0.10 | 3, -0.14 | 94, -2.81 |
| 165.1 | A′ | 2, -0.19 | 3, -0.17 | 91, -2.74 |
| 165.9 | A′ | 1, -0.13 | 3, -0.17 | 90, -2.72 |
| 168.7 | A′ | 1, -0.12 | 3, -0.18 | 91, -2.79 |
| 174.2 | A″ | 2, -0.30 | 0, -0.01 | 44, -1.36 |
| 174.8 | A″ | 2, -0.25 | 0, -0.01 | 44, -1.39 |
| 177.7 | A″ | 2, -0.22 | 0, 0.00 | 45, -1.44 |
| 185.1 | A′ | 0, 0.00 | 1, -0.04 | 95, -3.19 |
| 185.7 | A′ | 0, 0.00 | 1, -0.04 | 94, -3.18 |
| 186.7 | A′ | 0, -0.01 | 1, -0.05 | 93, -3.17 |
| 204.2 | A′ | 4, -0.59 | 3, -0.18 | 88, -3.27 |
| 204.7 | A′ | 4, -0.56 | 3, -0.19 | 87, -3.26 |
| 206.1 | A′ | 4, -0.54 | 3, -0.18 | 89, -3.36 |
| 209.0 | A″ | 83, -9.73 | 0, -0.02 | 16, -0.61 |
| 210.0 | A″ | 83, -9.82 | 0, -0.01 | 16, -0.62 |
| 212.7 | A″ | 83, -10.01 | 0, -0.01 | 16, -0.61 |
| 213.6 | A′ | 0, -0.06 | 3, -0.22 | 45, -1.72 |
| 217.0 | A′ | 0, -0.06 | 3, -0.21 | 43, -1.68 |
| 218.2 | A′ | 0, -0.06 | 3, -0.22 | 43, -1.69 |
| 230.5 | A′ | 0, -0.01 | 1, -0.05 | 67, -3.04 |
| 231.9 | A′ | 0, -0.01 | 1, -0.04 | 78, -3.45 |
| 233.0 | A′ | 0, 0.00 | 0, -0.02 | 97, -4.12 |
| 235.5 | A′ | 0, -0.01 | 0, -0.04 | 73, -3.11* |
| 235.7 | A′ | 0, -0.01 | 0, -0.03 | 72, -2.68* |
| 240.7 | A′ | 0, -0.03 | 0, -0.02 | 44, -1.89 |
| 249.2 | A′ | 0, -0.03 | 0, -0.03 | 43, -1.92 |
| 250.0 | A′ | 0, -0.02 | 0, -0.03 | 42, -1.90 |
| 251.4 | A′ | 0, -0.02 | 0, -0.02 | 43, -1.92 |
| 256.7 | A′ | 0, -0.01 | 1, -0.07 | 47, -2.18 |
| 259.4 | A′ | 0, -0.01 | 1, -0.07 | 46, -2.13 |
| 261.5 | A′ | 0, -0.03 | 1, -0.05 | 47, -2.21 |
| 296.0 | A′ | 59, -10.19 | 10, -0.97 | 31, -1.63 |
| 296.7 | A′ | 59, -10.18 | 10, -1.04 | 30, -1.62 |
| 300.2 | A′ | 57, -10.05 | 12, -1.20 | 31, -1.66 |
| 308.5 | A′ | 13, -2.37 | 49, -4.83 | 38, -2.10 |
| 309.4 | A′ | 13, -2.42 | 49, -4.86 | 37, -2.08 |
| 312.9 | A′ | 14, -2.55 | 48, -4.79 | 38, -2.12 |
| 344.4 | A″ | 0, 0.00 | 79, -8.67 | 21, -1.30 |
| 345.3 | A″ | 0, 0.00 | 79, -8.68 | 21, -1.31 |
| 352.4 | A″ | 0, 0.00 | 79, -8.84 | 21, -1.35 |
| 358.0 | A″ | 0, -0.08 | 78, -8.96 | 21, -1.36 |
| 358.4 | A″ | 0, -0.06 | 78, -8.96 | 21, -1.37 |
| 360.5 | A″ | 0, -0.09 | 78, -8.99 | 21, -1.38 |
| 362.0 | A″ | 2, -0.29 | 77, -8.94 | 21, -1.37 |
| 363.0 | A″ | 2, -0.33 | 78, -8.97 | 21, -1.35 |
| 365.6 | A″ | 1, -0.20 | 77, -9.01 | 22, -1.42 |
| 406.4 | A′ | 0, 0.00 | 74, -9.62 | 23, -1.68 |
| 408.7 | A′ | 0, 0.00 | 74, -9.67 | 23, -1.69 |
| 409.1 | A′ | 0, 0.00 | 74, -9.64 | 23, -1.71 |
| 470.9 | A′ | 1, -0.33 | 84, -12.64 | 15, -1.24 |
| 472.5 | A′ | 1, -0.35 | 84, -12.68 | 15, -1.23 |
| 474.4 | A′ | 1, -0.33 | 84, -12.76 | 14, -1.22 |
| 492.4 | A′ | 6, -1.70 | 82, -12.82 | 12, -1.06 |
| 498.3 | A′ | 5, -1.54 | 82, -13.07 | 12, -1.09 |
| 504.2 | A′ | 5, -1.54 | 83, -13.30 | 12, -1.11 |
| 507.5 | A′ | 2, -0.45 | 84, -13.68 | 14, -1.25 |
| 511.1 | A′ | 3, -0.70 | 84, -13.68 | 13, -1.20 |
| 511.5 | A′ | 3, -0.68 | 84, -13.71 | 13, -1.21 |
| 677.1 | A′ | 13, -4.64 | 86, -18.58 | 1, -0.16 |
| 678.2 | A′ | 14, -5.01 | 85, -18.43 | 1, -0.16 |
| 679.0 | A′ | 13, -4.64 | 86, -18.60 | 1, -0.15 |
| 1059.7 | A′ | 78, -46.85 | 22, -7.33 | 0, -0.01 |
| 1069.1 | A′ | 78, -47.37 | 22, -7.35 | 0, -0.01 |
| 1079.5 | A′ | 78, -47.89 | 22, -7.39 | 0, -0.01 |

For a small change of mass, or a mode that the element dominates, and unless the mode mixes with a near one of its own symmetry, a shift is close to ω[√(1 − s(1 − m/m′)) − 1], where m and m′ are the two masses and s is the element's share of the kinetic energy. That is exact for a diatomic molecule, and for any mode to first order in the change of mass. For the mode at 1080 cm⁻¹ (A′) with ¹⁸O that is 1079.5 × [√(1 − 0.782 × 0.1111) − 1] = -47.97 cm⁻¹, against -47.89 from the whole matrix. The shifts are harmonic, and leave out the change of volume and the disorder of a mixture of isotopes.

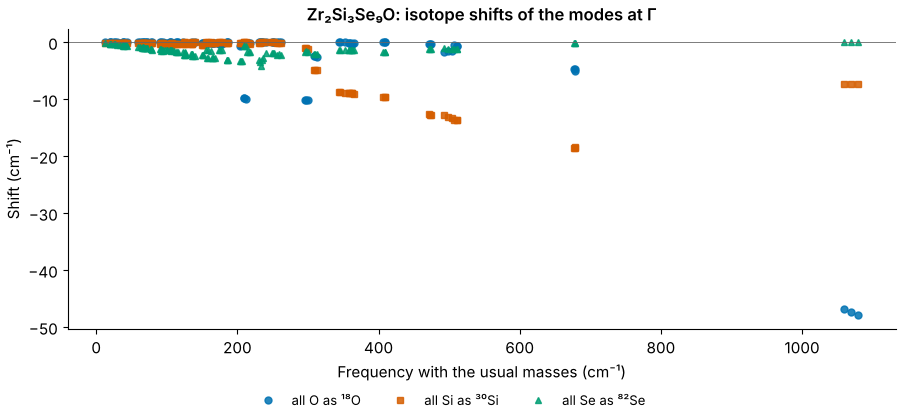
How far each real mode at Γ of polymorph S1 of Zr2Si3Se9O moves when all atoms of one element are given another isotope's mass.
